# Polymorphs under pressure: YScAl16Hg2O28, polymorph F2

DFT here is VASP in r²SCAN+rVV10.

The nominal charges in YScAl16Hg2O28 are Y +3, Sc +3, Al +3, Hg +1 and O -2.

## The polymorphs of YScAl16Hg2O28 under pressure

Pressure favours the denser polymorph, since its free energy rises at a rate equal to its volume. All are counted from F2, which has the lowest free energy at 300 K among those calculated in DFT, though it need not have the lowest static energy. To first order, one that lies ΔF above it and differs in volume by ΔV overtakes it at P = −ΔF/ΔV, where one GPa times one Å³ is 6.2415 meV. The static energy ΔE gives a second estimate, without vibrations or the orderings' entropy.

No new runs are needed for this. A static energy is that of the polymorph's lowest state, as it was relaxed for the ranking in r²SCAN+rVV10, with no spin–orbit coupling, and a volume is the mean over its states by their shares at 300 K. The free energies are those of the polymorphs' ranking, which adds the learned potential's harmonic vibrations and the orderings' entropy to DFT's energies. A relaxation settles a volume only roughly, so a ΔV within a chosen 0.5%, here 0.052 Å³/atom, is taken to leave the crossing unresolved.

| polymorph | volume (Å³/atom) | ΔV (Å³/atom) | ΔF at 300 K (meV/atom) | static ΔE (meV/atom) | crossing at 300 K (GPa) | static crossing (GPa) |
| --- | --- | --- | --- | --- | --- | --- |
| F2 | 10.428 | 0.000 | 0.00 | 0.00 | — | — |
| F1 | 10.688 | +0.260 | +0.31 | +0.57 | none | none |
| S17 | 10.349 | -0.079 | +4.21 | +4.72 | 8.54 | 9.57 |
| F3 | 10.720 | +0.292 | +4.75 | +4.40 | none | none |
| S5 | 11.214 | +0.786 | +7.90 | +8.08 | none | none |
| S15 | 10.939 | +0.511 | +8.29 | +8.92 | none | none |
| S13 | 10.846 | +0.418 | +8.39 | +7.80 | none | none |
| S18 | 10.965 | +0.537 | +8.97 | +9.44 | none | none |
| S33 | 11.127 | +0.699 | +9.64 | +11.72 | none | none |
| S29 | 11.087 | +0.659 | +10.02 | +11.57 | none | none |
| S666 | 12.294 | +1.866 | +43.39 | +46.74 | none | none |

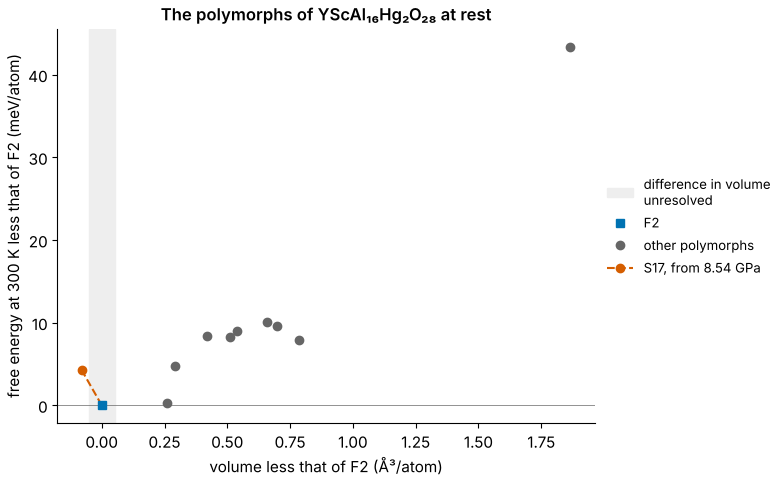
Each polymorph's free energy at 300 K against its static volume, both counted from those of F2. Pressure favours the points to the left. A dashed line leads to each polymorph that takes over, and its steepness is proportional to the pressure at which it does.

First order neglects that two polymorphs may compress differently, so it holds only at a pressure that is small beside the bulk modulus. That of F2 is 160.8 GPa, and the order is followed to a fifth of it, 32.2 GPa. At 300 K, S17 takes over from F2 at 4.21/(0.079 × 6.2415) = 8.54 GPa. Moving their difference in volume by 0.052 either way makes that 5.15 to 24.98 GPa, and each meV per atom of error in their free energies moves it by 2.03 GPa.

### How far to trust it

The thermal terms are the learned potential's and harmonic, which is poor for a polymorph with soft modes, and nothing here measures their error. The volumes are static ones at rest, so thermal expansion is left out. Only polymorphs that were calculated in DFT are compared, so a denser one that is high at rest would be missed, and so would decomposition into other compounds.
